# Growing a film: the amorphous limit and substrates: Ga3CoCl6, polymorph S1

The nominal charges in Ga3CoCl6 are Ga +1, Co +3 and Cl -1.

Five copies of S1, of 100 atoms each, were melted in the learned potential at 1600 K, which is superheated and no melting point, and held there for 8 ps. Each liquid was relaxed as it stood, and also cooled from 1200 to 320 K at 27.5 K/ps and then relaxed.

To melt it, the crystal was expanded and heated in steps. The slowest element's mean square displacement in each step, as the median of the five, and then in each held liquid over its second half:
```
1200 K  2.91 Å²
1600 K  8.51 Å²
in the liquids: 15.8 14.7 12.1 15.4 11.5 Å²
```

Energies in meV/atom at 0 K. Strongest Bragg peak (S1 has 0.89; above 0.5 not counted as a glass). Share of the nominal anions bonded to another one.
```
melt  quench   E - E(S1)  V/V(S1)  Bragg peak  paired anions
   1  at once      +95.6     1.27        0.22           0.00
   2  at once     +114.6     1.31        0.21           0.00
   3  at once     +111.8     1.29        0.25           0.00
   4  at once     +111.9     1.30        0.16           0.00
   5  at once     +104.4     1.27        0.17           0.00
   1  cooled       +88.8     1.27        0.23           0.00
   2  cooled      +102.3     1.29        0.21           0.00
   3  cooled       +90.9     1.29        0.17           0.00
   4  cooled      +102.4     1.32        0.19           0.00
   5  cooled       +88.0     1.27        0.15           0.00
at once: 5 glasses, lowest +95.6, mean +107.7, standard deviation 7.7
cooled: 5 glasses, lowest +88.0, mean +94.5, standard deviation 7.3
```

The samples are small and were cooled in picoseconds, so a real amorphous film would lie lower, and the limit is an upper bound. The standard deviation is between melts, and leaves out the error of the potential. Only lattices were compared, with nothing calculated of the interface or of reactions at it. Matches in large cells often arise by chance. The potential's own check rates its energies of these glasses as unusually uncertain.

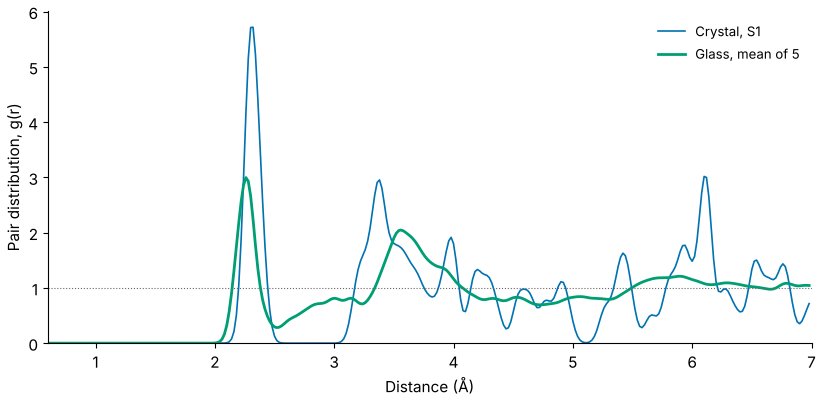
The pair distribution of all atoms in S1 and in the cooled glasses, broadened by 0.05 Å.

Each close polymorph's matches follow. Planes are indexed in the conventional cell on the first line, and a positive strain stretches the film.

```
S1: R3, a b c 9.523 9.523 8.105, angles 90.0 90.0 120.0, from DFT
substrate  face        film plane  cells, film:substrate  area (Å²)  film's strains (%)
GaP        (0 0 1)     (1 1 0)                       2:6       88.8  +0.66 -1.08
Si         (0 0 1)     (1 1 0)                       2:6       88.6  +0.58 -1.16
CaF2       (0 0 1)     (1 1 0)                       2:6       87.9  +0.17 -1.56
LaAlO3     (0 1 -1 2)  (1 1 0)                       2:3       85.8  -1.13 -2.67
SrTiO3     (0 0 1)     (1 1 0)                       2:6       91.1  +2.00 +0.23
NaCl       (0 0 1)     (1 1 0)                       2:6       92.4  +2.74 +0.96
substrates that match: 11 of 29, the first 6 shown
```

```
F2: P1, a b c 7.521 9.332 15.166, angles 103.0 92.5 110.0, from DFT, at this ordering's positions with shared sites taken as one
substrate  face        film plane  cells, film:substrate  area (Å²)  film's strains (%)
Cu         (1 1 1)     (0 1 -1)                     1:21      115.3  +0.48 -1.20
BaF2       (1 1 1)     (0 1 -1)                      1:7      115.2  +0.45 -1.23
CaF2       (0 0 1)     (0 1 -1)                      1:8      117.2  +1.81 -0.89
Si         (0 0 1)     (0 1 -1)                      1:8      118.1  +2.22 -0.49
Pt         (1 1 1)     (0 1 0)                      1:17      113.6  +2.05 -2.30
LaAlO3     (0 1 -1 2)  (0 1 0)                       1:4      114.4  +2.30 -1.91
substrates that match: 7 of 29, the first 6 shown
```

```
F1: P1, a b c 7.514 9.662 14.804, angles 104.2 94.2 104.5, from DFT, at this ordering's positions with shared sites taken as one
substrate  face        film plane  cells, film:substrate  area (Å²)  film's strains (%)
BaF2       (1 1 1)     (0 1 -1)                      1:7      115.2  +1.42 -0.28
Cu         (1 1 1)     (0 1 -1)                     1:21      115.3  +1.44 -0.25
CaF2       (0 0 1)     (0 1 -1)                      1:8      117.2  +2.39 +0.45
Si         (0 0 1)     (0 1 -1)                      1:8      118.1  +2.80 +0.85
GaP        (0 0 1)     (0 1 -1)                      1:8      118.3  +2.89 +0.94
substrates that match: 5 of 29
```

```
S8: P1, a b c 10.106 10.669 10.841, angles 63.3 82.8 67.4, from DFT, at this ordering's positions with shared sites taken as one
substrate  face        film plane  cells, film:substrate  area (Å²)  film's strains (%)
Cu         (1 1 1)     (0 1 0)                      1:20      109.8  +1.46 -0.44
substrates that match: 1 of 29
```

```
S22: P1, a b c 7.640 9.775 14.165, angles 77.5 80.4 78.0, from DFT
substrate  face        film plane  cells, film:substrate  area (Å²)  film's strains (%)
BaF2       (1 1 0)     (0 1 0)                       1:4      107.5  +2.09 -1.30
Au         (1 1 1)     (0 1 0)                      1:15      109.3  +2.78 -0.31
CaF2       (0 0 1)     (0 1 1)                       1:8      117.2  +1.00 -1.20
Si         (0 0 1)     (0 1 1)                       1:8      118.1  +1.40 -0.81
GaP        (0 0 1)     (0 1 1)                       1:8      118.3  +1.49 -0.72
NdGaO3     (1 0 1)     (0 1 1)                       1:2      119.2  +1.84 -0.32
substrates that match: 7 of 29, the first 6 shown
```

```
S28: P1, a b c 10.233 10.638 10.812, angles 118.3 105.0 96.8, from DFT
substrate  face        film plane  cells, film:substrate  area (Å²)  film's strains (%)
MgO        (1 1 1)     (0 1 0)                      1:14      106.3  +1.01 -1.55
AlN        (0 0 0 1)   (1 0 0)                      1:12      100.0  +1.30 -2.56
Pt         (1 1 1)     (0 1 0)                      1:16      106.9  +2.79 -2.64
LaAlO3     (0 0 0 1)   (1 0 0)                       1:4       99.2  +0.92 -2.94
substrates that match: 4 of 29
```

```
S24: P1, a b c 7.755 8.105 15.777, angles 89.3 78.8 76.0, from DFT
substrate  face        film plane  cells, film:substrate  area (Å²)  film's strains (%)
GaP        (0 0 1)     (0 0 1)                       2:8      118.3  -0.80 -2.21
Si         (0 0 1)     (0 0 1)                       2:8      118.1  -0.89 -2.29
CaF2       (0 0 1)     (0 0 1)                       2:8      117.2  -1.28 -2.68
Cu         (1 1 1)     (0 0 1)                      2:21      115.3  -2.57 -3.00
substrates that match: 4 of 29
```

```
S26: P1, a b c 7.728 9.933 13.246, angles 84.0 86.5 67.7, from DFT
substrates that match: 0 of 29
```

```
S299: P1, a b c 9.113 9.222 9.385, angles 95.2 101.3 101.5, from DFT
substrate  face        film plane  cells, film:substrate  area (Å²)  film's strains (%)
Cu         (1 1 1)     (0 1 -1)                     1:20      109.8  +1.24 -0.72
substrates that match: 1 of 29
```

```
S48: P1, a b c 9.120 9.422 9.888, angles 89.5 71.3 65.3, from DFT
substrate  face        film plane  cells, film:substrate  area (Å²)  film's strains (%)
CdTe       (1 1 1)     (0 1 -1)                      1:6      110.6  +2.91 +0.38
substrates that match: 1 of 29
```

```
S228: P1, a b c 9.360 9.778 10.506, angles 84.8 65.5 62.0, from DFT
substrate  face        film plane  cells, film:substrate  area (Å²)  film's strains (%)
Cu         (1 1 1)     (1 1 1)                      1:20      109.8  +2.45 +1.39
substrates that match: 1 of 29
```

```
S447: P1, a b c 9.166 9.383 9.857, angles 108.3 99.1 94.3, from DFT
substrate  face        film plane  cells, film:substrate  area (Å²)  film's strains (%)
KCl        (0 0 1)     (1 -1 0)                      1:6      116.5  +1.83 -1.90
BaF2       (0 0 1)     (1 -1 0)                      1:6      114.1  +0.77 -2.91
substrates that match: 2 of 29
```

```
S193: P1, a b c 8.696 9.708 10.783, angles 67.8 78.9 75.2, from DFT
substrate  face        film plane  cells, film:substrate  area (Å²)  film's strains (%)
ZnO        (0 0 0 1)   (0 1 1)                      1:11       99.4  +1.74 -1.94
substrates that match: 1 of 29
```

Those substrates' conventional cells, in Å, as relaxed in r²SCAN+rVV10:
```
GaP      F-43m     5.439 5.439 5.439
Si       Fd-3m     5.434 5.434 5.434
CaF2     Fm-3m     5.413 5.413 5.413
LaAlO3   R-3c      5.351 5.351 13.075
SrTiO3   Pm-3m     3.897 3.897 3.897
NaCl     Fm-3m     5.551 5.551 5.551
Cu       Fm-3m     3.561 3.561 3.561
BaF2     Fm-3m     6.166 6.166 6.166
Pt       Fm-3m     3.929 3.929 3.929
Au       Fm-3m     4.103 4.103 4.103
NdGaO3   Pnma      5.504 7.711 5.429
MgO      Fm-3m     4.187 4.187 4.187
AlN      P6_3mc    3.101 3.101 4.969
CdTe     F-43m     6.523 6.523 6.523
KCl      Fm-3m     6.230 6.230 6.230
ZnO      P6_3mc    3.231 3.231 5.201
```
